# The statistical mechanics of Ba3Ta4Ga13

Ba3Ta4Ga13 is treated as an alloy, with no charges. This works out the orderings within each of its polymorphs, which polymorph is lowest at each temperature, and whether it would split into other compounds. These energies come from a learned interatomic potential, not from DFT, and are for static structures at zero pressure. Heights are in meV per atom above the lowest state that the search found. A structure is given by its space group, its conventional cell in Å and degrees, and one atom of each site, with its Wyckoff position and fractional coordinates. Wave vectors and meshes refer to the primitive cell that was calculated, which isn't always the one printed. An atom's neighbours are those within 1.2 times the distance of its nearest, with each distance scaled by the two atoms' covalent radii, and any within the sum of those radii.

## Framework F1

Framework F1 was taken from state S8. In its cell of 40 atoms, Ga and Ta share sites, which gives 18156204 arrangements. With the shared sites taken as alike it has space group Cm, and 2 symmetry operations map the cell on itself. 2376 distinct ones were relaxed. A lattice cluster expansion proposed most of them, by importance sampling, but every energy is the potential's own. In 1102 the atoms left the framework as they relaxed.

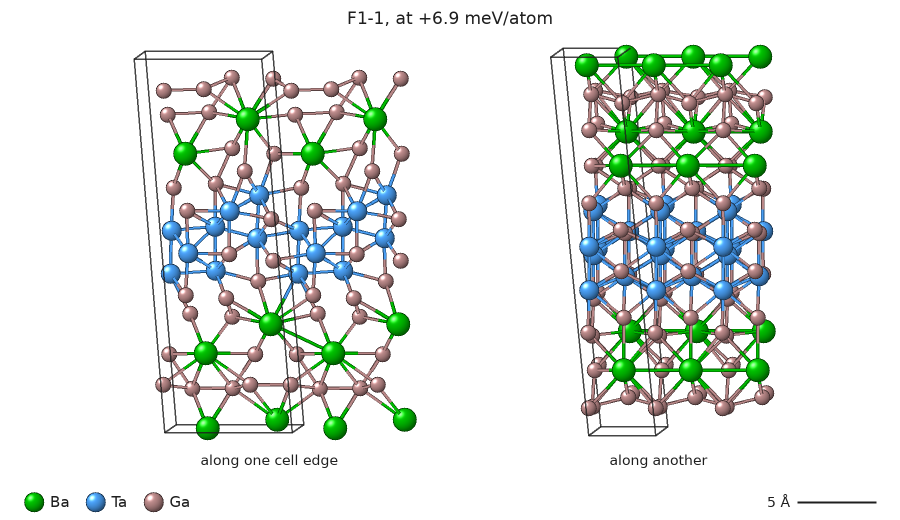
F1-1, at +6.9 meV/atom, seen along one cell edge (left) and along another (right), with its smallest cell outlined.

The special quasirandom structure of F1, relaxed:
Cm; a 51.183, b 4.043, c 8.747, α 90.0, β 96.2, γ 90.0
Ba 2a 0.412 0.000 0.720
Ba 2a 0.005 0.000 0.277
Ba 2a 0.142 0.000 0.839
Ba 2a 0.011 0.500 0.762
Ba 2a 0.372 0.000 0.150
Ba 2a 0.108 0.000 0.355
Ta 2a 0.218 0.500 0.450
Ta 2a 0.071 0.000 0.922
Ta 2a 0.185 0.000 0.266
Ta 2a 0.188 0.000 0.594
Ta 2a 0.222 0.000 0.952
Ta 2a 0.287 0.000 0.147
Ta 2a 0.056 0.500 0.112
Ta 2a 0.463 0.500 0.891
Ga 2a 0.315 0.500 0.657
Ga 2a 0.460 0.500 0.585
Ga 2a 0.369 0.500 0.468
Ga 2a 0.161 0.500 0.450
Ga 2a 0.350 0.000 0.629
Ga 2a 0.452 0.000 0.381
Ga 2a 0.238 0.000 0.658
Ga 2a 0.359 0.500 0.835
Ga 2a 0.055 0.000 0.614
Ga 2a 0.150 0.500 0.156
Ga 2a 0.325 0.500 0.268
Ga 2a 0.103 0.500 0.032
Ga 2a 0.308 0.000 0.439
Ga 2a 0.428 0.500 0.092
Ga 2a 0.238 0.000 0.262
Ga 2a 0.056 0.500 0.418
Ga 2a 0.461 0.000 0.079
Ga 2a 0.314 0.500 0.979
Ga 2a 0.202 0.500 0.779
Ga 2a 0.085 0.500 0.719
Ga 2a 0.417 0.500 0.380
Ga 2a 0.269 0.500 0.333
Ga 2a 0.200 0.500 0.097
Ga 2a 0.279 0.000 0.842
Ga 2a 0.267 0.500 0.624
Ga 2a 0.256 0.500 0.011
Ba has 9 to 16 neighbours at 3.20–4.68 Å (uncounted ones from 3.62); Ta has 9 to 13 neighbours at 2.56–4.09 Å (uncounted ones from 3.09); Ga has 2 to 9 neighbours at 2.43–4.24 Å (uncounted ones from 2.64).
Volume 22.49 Å³/atom. Energy +246.9 meV/atom.

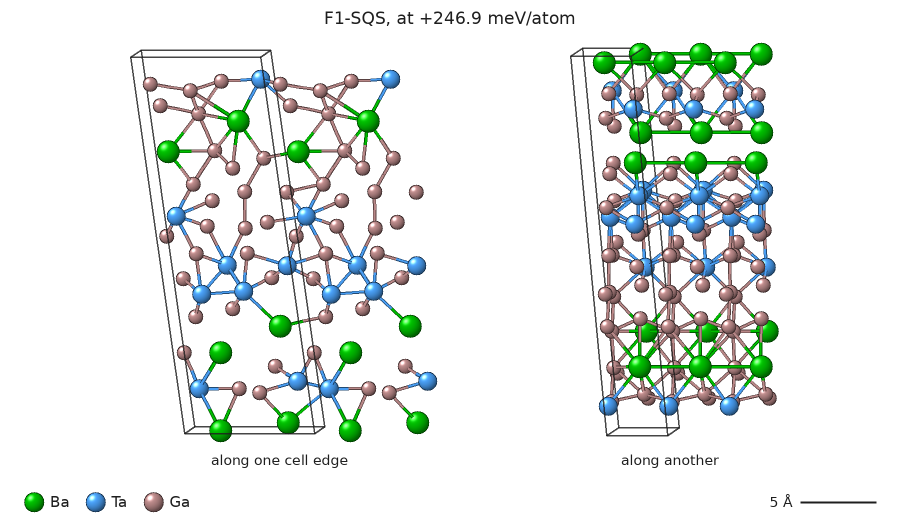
F1-SQS, at +246.9 meV/atom, seen along one cell edge (left) and along another (right), with its smallest cell outlined.

## Framework F2

Framework F2 was taken from state S10. In its cell of 40 atoms, Ga and Ta share sites, which gives 18156204 arrangements. With the shared sites taken as alike it has space group Pm, and 2 symmetry operations map the cell on itself. 884 distinct ones were relaxed. A lattice cluster expansion proposed most of them, by importance sampling, but every energy is the potential's own. In 440 the atoms left the framework as they relaxed.

At 300 K, kT = 0.02585 eV. For F2, the 10 largest terms g exp(−ΔE/kT), with ΔE in eV for the cell of 40 atoms above its lowest ordering, and g the number of arrangements that an ordering stands for:
1 × exp(−0.0000/0.02585) = 1
1 × exp(−0.0004/0.02585) = 0.9846
4.007 × exp(−0.1493/0.02585) = 0.01243
1 × exp(−0.1486/0.02585) = 0.003194
1 × exp(−0.1741/0.02585) = 0.00119
1 × exp(−0.1806/0.02585) = 0.0009262
1 × exp(−0.1816/0.02585) = 0.0008883
1 × exp(−0.2692/0.02585) = 3.008e-05
2.326 × exp(−0.2993/0.02585) = 2.179e-05
1 × exp(−0.3084/0.02585) = 6.604e-06
The other 874 orderings add 3.843e-06.
Z = 2.003, so F = −kT ln Z = -0.0180 eV for the cell, or -0.45 meV/atom. The mean ΔE is 0.0016 eV, so S = ln Z + ⟨ΔE⟩/kT = 0.695 + 0.063 = 0.758 k for the cell, against ln 18156204 = 16.714 k for a random arrangement.

At 900 K, kT = 0.07756 eV. For F2, the 10 largest terms g exp(−ΔE/kT), with ΔE in eV for the cell of 40 atoms above its lowest ordering, and g the number of arrangements that an ordering stands for:
1 × exp(−0.0000/0.07756) = 1
1 × exp(−0.0004/0.07756) = 0.9949
4.007 × exp(−0.1493/0.07756) = 0.5843
1 × exp(−0.1486/0.07756) = 0.1473
1 × exp(−0.1741/0.07756) = 0.106
1 × exp(−0.1806/0.07756) = 0.09748
1 × exp(−0.1816/0.07756) = 0.09613
2.326 × exp(−0.2993/0.07756) = 0.04903
1 × exp(−0.2692/0.07756) = 0.0311
10.44 × exp(−0.4535/0.07756) = 0.03015
The other 874 orderings add 0.08784.
Z = 3.224, so F = −kT ln Z = -0.0908 eV for the cell, or -2.27 meV/atom. The mean ΔE is 0.0726 eV, so S = ln Z + ⟨ΔE⟩/kT = 1.171 + 0.936 = 2.107 k for the cell, against ln 18156204 = 16.714 k for a random arrangement.

For F2 against temperature: the mean energy and the free energy of the arrangements (meV/atom above the lowest state, without vibrations), their entropy and heat capacity (k per atom), the lowest ordering's share, and the Warren–Cowley parameters of nearest shared sites (Ga-Ta), which are negative where unlike neighbours are commoner than by chance. Where the atoms' sizes differ much, that shell can miss the longer bonds, and since the parameters are normalised by the overall composition they can then pass their usual bounds. An ordering's symmetry copies count as arrangements here. A random arrangement's entropy is 0.418 k per atom.
100 K: E +9.7, F +9.5, S 0.017, C 0.000, lowest 51%, α 0.18
200 K: E +9.7, F +9.4, S 0.017, C 0.001, lowest 51%, α 0.18
300 K: E +9.7, F +9.2, S 0.019, C 0.008, lowest 50%, α 0.18
450 K: E +9.9, F +8.9, S 0.026, C 0.026, lowest 47%, α 0.18; 4.1% rests on samples worth 1 independent ones
600 K: E +10.3, F +8.5, S 0.035, C 0.038, lowest 42%, α 0.17; 1.3% has left the framework; 10% rests on samples worth 1 independent ones
750 K: E +10.9, F +8.0, S 0.044, C 0.044, lowest 36%, α 0.16; 2.5% has left the framework; 16% rests on samples worth 1 independent ones
900 K: E +11.5, F +7.4, S 0.053, C 0.046, lowest 31%, α 0.15; 3.7% has left the framework; 21% rests on samples worth 1 independent ones
1050 K: E +12.1, F +6.7, S 0.060, C 0.048, lowest 27%, α 0.15; 4.9% has left the framework; 26% rests on samples worth 2 independent ones
1200 K: E +12.7, F +5.8, S 0.066, C 0.050, lowest 23%, α 0.14; 6.0% has left the framework; 30% rests on samples worth 2 independent ones
1500 K: E +14.1, F +4.0, S 0.078, C 0.059, lowest 17%, α 0.13; 8.0% has left the framework; 36% rests on samples worth 2 independent ones
1800 K: E +15.8, F +1.8, S 0.090, C 0.075, lowest 13%, α 0.12; 10% has left the framework; 41% rests on samples worth 3 independent ones

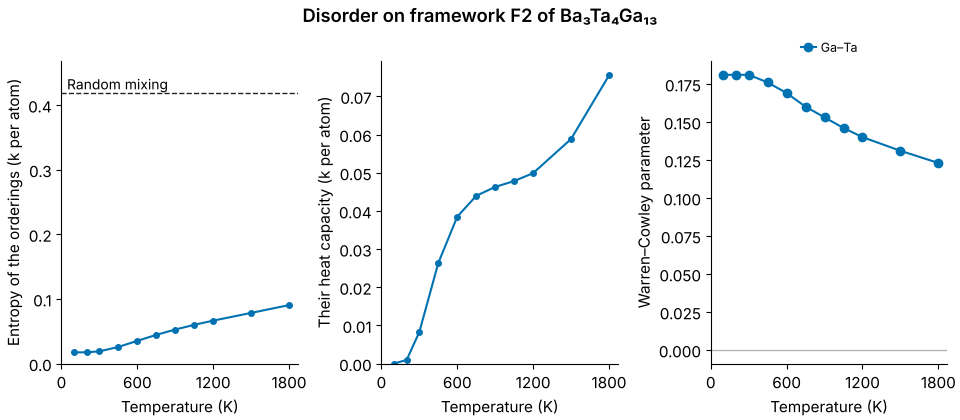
The orderings of framework F2 in equilibrium, without vibrations. Their entropy is 0.019 k per atom at 300 K and 0.053 at 900 K, against 0.418 for random mixing. A negative Warren–Cowley parameter means that unlike neighbours are commoner than by chance.

The lowest ordering of F2:
Pm; a 8.151, b 4.412, c 24.101, α 90.0, β 90.7, γ 90.0
Ba 1a 0.307 0.000 0.859
Ba 1a 0.297 0.000 0.672
Ba 1a 0.790 0.000 0.400
Ba 1b 0.800 0.500 0.671
Ba 1a 0.804 0.000 0.959
Ba 1a 0.290 0.000 0.478
Ta 1b 0.298 0.500 0.269
Ta 1a 0.671 0.000 0.228
Ta 1a 0.801 0.000 0.116
Ta 1a 0.023 0.000 0.219
Ta 1b 0.959 0.500 0.287
Ta 1a 0.457 0.000 0.099
Ta 1b 0.165 0.500 0.162
Ta 1b 0.525 0.500 0.167
Ga 1b 0.311 0.500 0.060
Ga 1a 0.952 0.000 0.564
Ga 1b 0.488 0.500 0.955
Ga 1b 0.134 0.500 0.958
Ga 1a 0.131 0.000 0.324
Ga 1b 0.443 0.500 0.390
Ga 1b 0.114 0.500 0.387
Ga 1a 0.320 0.000 0.991
Ga 1a 0.645 0.000 0.777
Ga 1a 0.346 0.000 0.203
Ga 1a 0.455 0.000 0.326
Ga 1a 0.635 0.000 0.565
Ga 1b 0.469 0.500 0.762
Ga 1b 0.965 0.500 0.056
Ga 1b 0.957 0.500 0.491
Ga 1a 0.120 0.000 0.095
Ga 1b 0.652 0.500 0.854
Ga 1b 0.457 0.500 0.582
Ga 1b 0.135 0.500 0.763
Ga 1b 0.648 0.500 0.059
Ga 1b 0.637 0.500 0.295
Ga 1b 0.630 0.500 0.491
Ga 1b 0.973 0.500 0.858
Ga 1b 0.844 0.500 0.182
Ga 1b 0.131 0.500 0.583
Ga 1a 0.959 0.000 0.782
Ba has 18 to 21 neighbours at 3.17–4.77 Å (uncounted ones from 4.03); Ta has 9 to 12 neighbours at 2.62–3.80 Å (uncounted ones from 2.97); Ga has 4 to 10 neighbours at 2.56–4.15 Å (uncounted ones from 2.70).
Volume 21.66 Å³/atom. Energy +9.7 meV/atom.

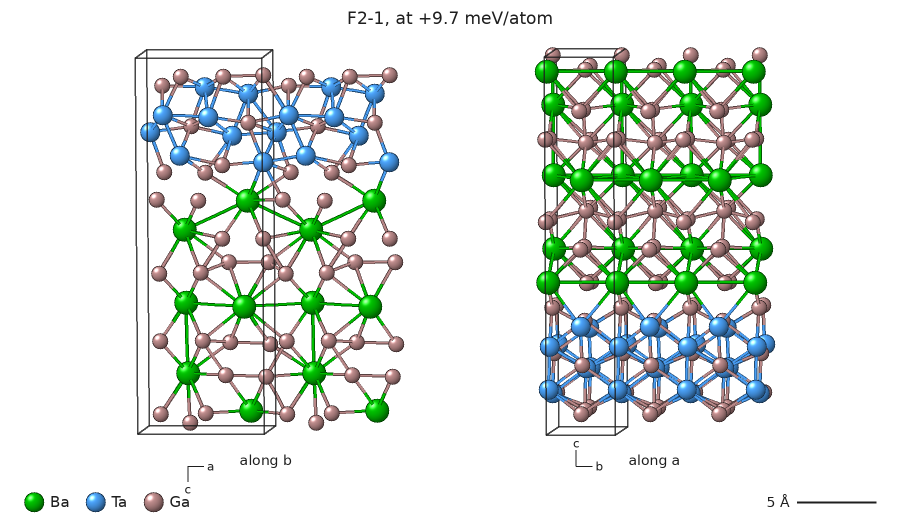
F2-1, at +9.7 meV/atom, seen along b (left) and along a (right), with its conventional cell outlined.

The special quasirandom structure of F2, relaxed:
Pm; a 8.235, b 4.246, c 25.110, α 90.0, β 95.6, γ 90.0
Ba 1a 0.323 0.000 0.857
Ba 1a 0.263 0.000 0.674
Ba 1a 0.718 0.000 0.395
Ba 1b 0.776 0.500 0.673
Ba 1a 0.867 0.000 0.947
Ba 1a 0.246 0.000 0.483
Ta 1b 0.181 0.500 0.267
Ta 1b 0.101 0.500 0.375
Ta 1a 0.439 0.000 0.007
Ta 1a 0.375 0.000 0.231
Ta 1b 0.398 0.500 0.581
Ta 1b 0.636 0.500 0.515
Ta 1b 0.056 0.500 0.569
Ta 1b 0.177 0.500 0.156
Ga 1b 0.308 0.500 0.059
Ga 1a 0.864 0.000 0.543
Ga 1b 0.522 0.500 0.938
Ga 1b 0.216 0.500 0.957
Ga 1a 0.010 0.000 0.314
Ga 1b 0.429 0.500 0.415
Ga 1a 0.646 0.000 0.779
Ga 1a 0.313 0.000 0.345
Ga 1a 0.580 0.000 0.577
Ga 1b 0.464 0.500 0.758
Ga 1b 0.983 0.500 0.048
Ga 1a 0.704 0.000 0.241
Ga 1b 0.939 0.500 0.467
Ga 1a 0.372 0.000 0.117
Ga 1b 0.667 0.500 0.850
Ga 1a 0.989 0.000 0.105
Ga 1a 0.034 0.000 0.210
Ga 1b 0.131 0.500 0.762
Ga 1b 0.660 0.500 0.030
Ga 1b 0.507 0.500 0.305
Ga 1b 0.989 0.500 0.853
Ga 1b 0.835 0.500 0.165
Ga 1b 0.828 0.500 0.304
Ga 1a 0.957 0.000 0.780
Ga 1a 0.678 0.000 0.090
Ga 1b 0.531 0.500 0.186
Ba has 12 to 20 neighbours at 3.20–4.81 Å (uncounted ones from 3.56); Ta has 9 to 12 neighbours at 2.61–3.96 Å (uncounted ones from 2.94); Ga has 1 to 10 neighbours at 2.47–3.92 Å (uncounted ones from 2.78).
Volume 21.84 Å³/atom. Energy +251.4 meV/atom.

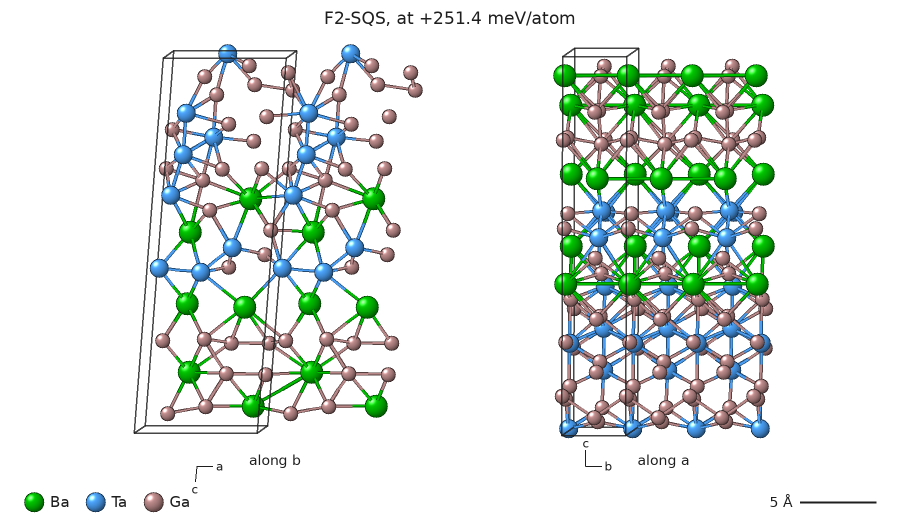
F2-SQS, at +251.4 meV/atom, seen along b (left) and along a (right), with its conventional cell outlined.

## Competing phases

60 phases of these elements were relaxed in the same potential. They are known or predicted structures, some with an element swapped. The lowest mixture of them with the composition Ba3Ta4Ga13, by shares of the atoms, with formation energies in eV per atom:
0.5417 of BaGa4 (I4/mmm), -0.4930
0.3333 of Ta3Ga2 (P4/mbm), -0.3614
0.1250 of BaGa2 (P6/mmm), -0.5199
The mixture's formation energy is -0.4525 and that of the lowest state of Ba3Ta4Ga13 is -0.3227 eV per atom, so the crystal lies 129.8 meV/atom above the mixture at 0 K, without zero-point energy. At 0 K in this potential, Ba3Ta4Ga13 is unstable against decomposition into BaGa4, Ta3Ga2 and BaGa2. A competing phase that the list lacks would raise that height.

Other phases, with the space group that each started in, its formation energy in eV per atom and its height in meV per atom above that mixture's plane:
BaGa2 (Imma) -0.517, +2
Ba3Ga8 (Immm) -0.499, +9
Ta5Ga3 (I4/mcm) -0.333, +25
Ta5Ga3 (I4/mcm) -0.327, +31
Ba3Ga5 (P63/mmc) -0.486, +42
Ba3Ga5 (Cmcm) -0.484, +45
Ta2Ga (I4/mcm) -0.303, +48
Ta5Ga4 (P63/mcm) -0.320, +48
Ba7Ga10 (R-3m) -0.468, +68
Ta2Ga (P42/mnm) -0.264, +88
Ba3Ga4 (Immm) -0.450, +89
Ta6Ga5 (P63/mmc) -0.274, +96
Ba4Ga5 (P63/mmc) -0.445, +97
Ba5Ga6 (Pm) -0.441, +104
Ta5Ga3 (P63/mcm) -0.251, +106
TaGa (Cmcm) -0.269, +108
BaGa (P-1) -0.434, +120
TaGa2 (Cmcm) -0.264, +138
BaGa (R-3m) -0.414, +139
Ta5Ga13 (Cmmm) -0.269, +141
Ta11Ga4 (P2/m) -0.197, +144
BaGa (Cmcm) -0.403, +151
Ba8Ga7 (P213) -0.409, +151
BaGa (I41/a) -0.400, +153
Ta2Ga5 (P4/mbm) -0.256, +153
Ta3Ga (Cmcm) -0.183, +156
TaGa3 (I4/mmm) -0.251, +164
Ba5Ga4 (C2/m) -0.367, +198
Ba3Ga2 (C2/c) -0.356, +218
Ta5Ga (Cmmm) -0.086, +240
Ba4Ga3 (P-3) -0.320, +248
Ba11Ga7 (Fm-3m) -0.322, +254
Ba3Ga2 (Cmmm) -0.313, +260
Ba5Ga3 (I4/mcm) -0.316, +262
Ta (Im-3m) 0.000, +301
Ba2Ga (I4/mmm) -0.283, +304
Ba2Ga (Pnma) -0.281, +306
Ta (P-421m) 0.014, +314
Ta (P42/mnm) 0.014, +314
Ba2Ga (P-62c) -0.255, +332
Ba9Ga4 (I4/m) -0.256, +336
Ba28Ga11 (Imm2) -0.238, +360
Ba5Ga2 (Ibam) -0.217, +379
Ba3Ga (Cmcm) -0.180, +424
Ba4Ga (I4/m) -0.173, +441
Ga (Cmce) 0.000, +453
Ga (Cmcm) 0.018, +471
Ga (I4/mmm) 0.018, +471
Ga (Cmcm) 0.021, +474
Ba5Ga (P4/mmm) -0.116, +505
Ba (Im-3m) 0.000, +654
Ba (Cmcm) 0.000, +654
Ba (Fm-3m) 0.013, +667
Ba10Ga (Fd-3m) 0.053, +689

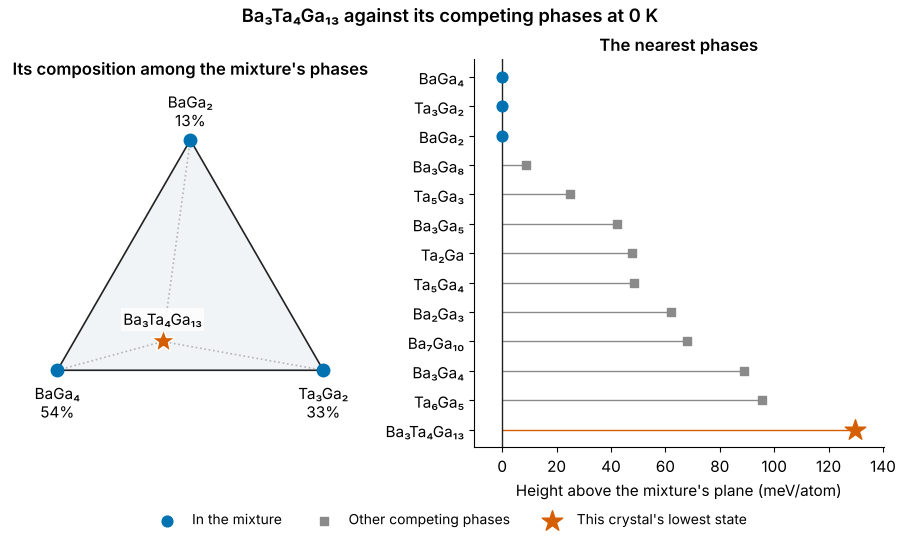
At 0 K the lowest state of Ba3Ta4Ga13 lies 129.8 meV/atom above the lowest mixture of the competing phases that were tried, which by shares of the atoms is 54% BaGa4, 33% Ta3Ga2 and 13% BaGa2. On the right, the lowest form of each nearby phase is set against a plane through the mixture's energies.

## The polymorphs against temperature

A polymorph is one ordered structure, or one framework with all its orderings, and states of nearly the same structure count as one. Its free energy is its static energy, with the free energy of its own orderings if it has any, plus harmonic vibrations, which for a framework are interpolated between those of up to three orderings. The symmetry copies of a framework's lowest ordering don't count as entropy in it. Polymorphs don't mix: at each temperature the crystal takes the one of lowest free energy. The harmonic estimate flatters floppy frameworks, above all when hot, and knows nothing of melting. Orderings are worked out for only a few frameworks at most, so any other polymorph has no entropy of mixing, and its free energy is an upper bound.

The polymorphs in order of free energy at 300 K, with the space group (at a tolerance of its own, so it can differ from the other tables') and the volume in Å³/atom of the lowest state, and the energy in meV per atom above the products: static, and then the free energy at 100, 300, 600 and 900 K:
S3, Cm, 21.71: +131.1; +128.3, +124.7, +118.6, +112.7 (orderings of one framework, which takes in F1)
S2, Amm2, 21.17: +131.1; +128.3, +124.9, +119.2, +113.5
S4, P1, 21.21: +136.6; +133.5, +129.5, +122.8, +116.2
F1-4, Cm, 21.73: +138.5; +135.0, +130.6, +124.2, +118.2 (vibrations borrowed from the most alike state)
S6, Amm2, 21.33: +137.4; +134.9, +131.7, +126.3, +121.0
F2, Pm, 21.66: +139.5; +136.3, +131.9, +124.5, +116.8 (orderings of one framework)
F1-6, Cm, 21.70: +140.1; +136.6, +132.2, +125.8, +119.8 (vibrations borrowed from the most alike state)
S15, Pm, 21.42: +142.6; +139.8, +136.1, +130.0, +124.0
S14, Cm, 21.39: +142.1; +139.7, +136.8, +132.0, +127.3
F2-7, Pm, 21.81: +144.0; +141.0, +136.9, +130.2, +123.5 (vibrations borrowed from the most alike state)
S24, Pm, 21.48: +145.0; +141.8, +137.5, +130.4, +123.4
S17, Cm, 21.46: +143.8; +141.3, +138.3, +133.2, +128.2
S25, Pm, 21.32: +145.6; +142.7, +138.8, +132.4, +126.2
S33, Cm, 22.26: +147.0; +143.7, +139.0, +131.4, +124.0
S66, P1, 21.61: +152.3; +148.4, +142.9, +134.1, +125.3

Would Ba3Ta4Ga13 split into other compounds? At each temperature in K, its lowest polymorph, that polymorph's free energy in meV per atom above the products', so that it splits where this is positive, and the reaction:
0 (static): S1, +129.8; 6 Ba3Ta4Ga13 → 13 BaGa4 + 8 Ta3Ga2 + 5 BaGa2
100: S2, +128.3; 6 Ba3Ta4Ga13 → 8 Ta3Ga2 + 13 BaGa4 + 5 BaGa2
200: S3, +126.6; 6 Ba3Ta4Ga13 → 8 Ta3Ga2 + 13 BaGa4 + 5 BaGa2
300: S3, +124.7; 6 Ba3Ta4Ga13 → 8 Ta3Ga2 + 13 BaGa4 + 5 BaGa2
450: S3, +121.7; 6 Ba3Ta4Ga13 → 8 Ta3Ga2 + 13 BaGa4 + 5 BaGa2
600: S3, +118.6; 6 Ba3Ta4Ga13 → 8 Ta3Ga2 + 13 BaGa4 + 5 BaGa2
750: S3, +115.6; 6 Ba3Ta4Ga13 → 8 Ta3Ga2 + 13 BaGa4 + 5 BaGa2
900: S3, +112.7; 10 Ba3Ta4Ga13 → 23 BaGa4 + 7 BaGa2 + 8 Ta5Ga3

In this potential, at 100, 200, 300, 450, 600 and 750 K Ba3Ta4Ga13 is unstable, and would split into BaGa2, BaGa4 and Ta3Ga2; at 900 K it is unstable, and would split into BaGa2, BaGa4 and Ta5Ga3. The products are the lowest mixture of the competing phases at each temperature, as ordered harmonic solids or ideal gases at 1 bar. There are no liquids, so a temperature at which a gas appears is rough. They form no solid solutions, which flatters a hot crystal. Nothing here says how fast it would split.

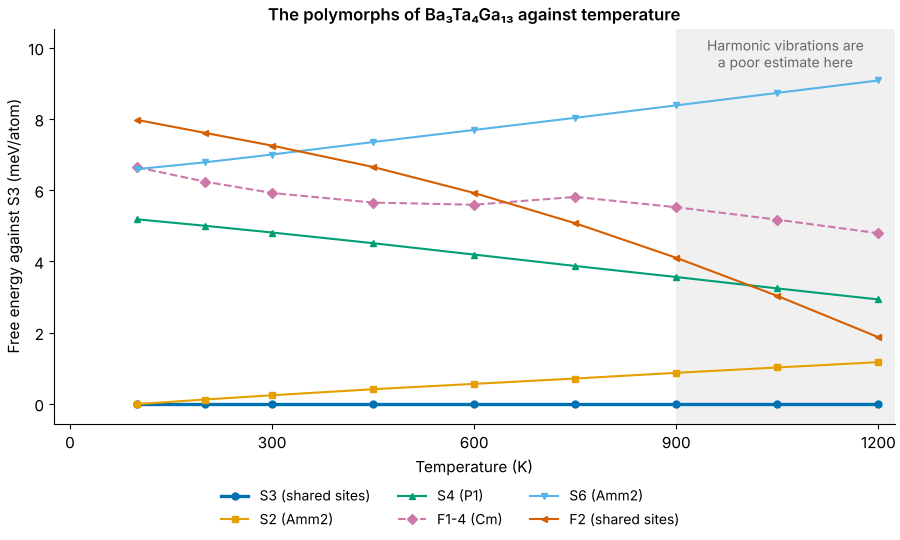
The free energies of the 6 polymorphs that come nearest to the lowest at some temperature up to 900 K, each with harmonic vibrations and any orderings of its own. The lowest is S2 at 100 K and S3 from 200 to 900 K. The next is S2 at 300 K, 0.2 meV/atom higher, and S2 at 900 K, 0.9 meV/atom higher. Dashed lines are rough: F1-4 has a like state's vibrations.

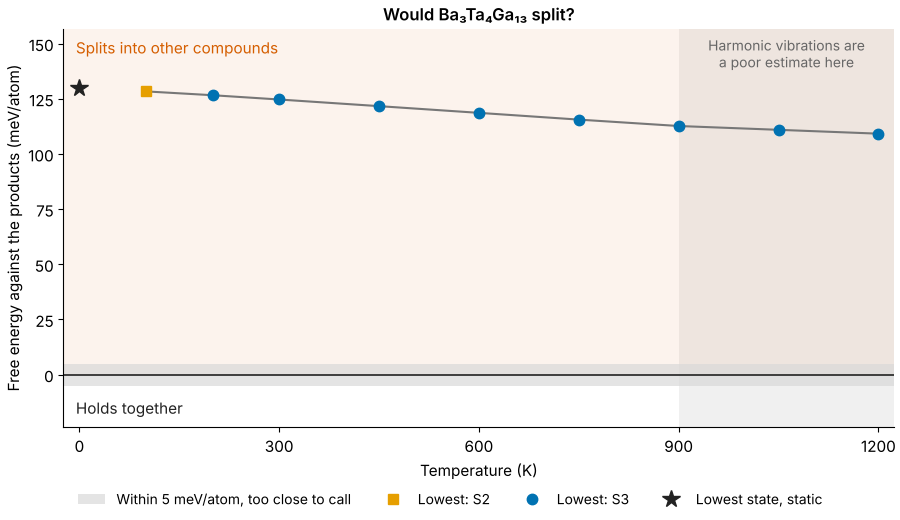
The free energy of the lowest polymorph against the lowest products at each temperature, in the learned potential with harmonic vibrations on both sides. It lies at +124.7 meV/atom at 300 K and +112.7 at 900 K. The products are BaGa2, BaGa4 and Ta3Ga2 at 300 K, and BaGa2, BaGa4 and Ta5Ga3 at 900 K. They form no solid solutions, and nothing is allowed to melt.
